# Polymorphs under pressure: Mg5Sb4S2O9, polymorph S1

DFT here is VASP in r²SCAN+rVV10.

The nominal charges in Mg5Sb4S2O9 are Mg +2, Sb +3, S -2 and O -2.

## The polymorphs of Mg5Sb4S2O9 under pressure

Pressure favours the denser polymorph, since its free energy rises at a rate equal to its volume. All are counted from S1, which has the lowest free energy at 300 K among those calculated in DFT, though it need not have the lowest static energy. To first order, one that lies ΔF above it and differs in volume by ΔV overtakes it at P = −ΔF/ΔV, where one GPa times one Å³ is 6.2415 meV. The static energy ΔE gives a second estimate, without vibrations or the orderings' entropy.

No new runs are needed for this. A static energy is that of the polymorph's lowest state, as it was relaxed for the ranking in r²SCAN+rVV10, with no spin–orbit coupling, and a volume is the mean over its states by their shares at 300 K. The free energies are those of the polymorphs' ranking, which adds the learned potential's harmonic vibrations and the orderings' entropy to DFT's energies. A relaxation settles a volume only roughly, so a ΔV within a chosen 0.5%, here 0.081 Å³/atom, is taken to leave the crossing unresolved.

| polymorph | volume (Å³/atom) | ΔV (Å³/atom) | ΔF at 300 K (meV/atom) | static ΔE (meV/atom) | crossing at 300 K (GPa) | static crossing (GPa) |
| --- | --- | --- | --- | --- | --- | --- |
| S1 | 16.155 | 0.000 | 0.00 | 0.00 | — | — |
| F3 | 15.598 | -0.557 | +8.45 | +8.77 | 2.43 | 2.52 |
| S11 | 15.720 | -0.435 | +8.62 | +8.77 | 3.17 | 3.23 |
| F1 | 16.626 | +0.471 | +9.00 | +8.54 | none | none |

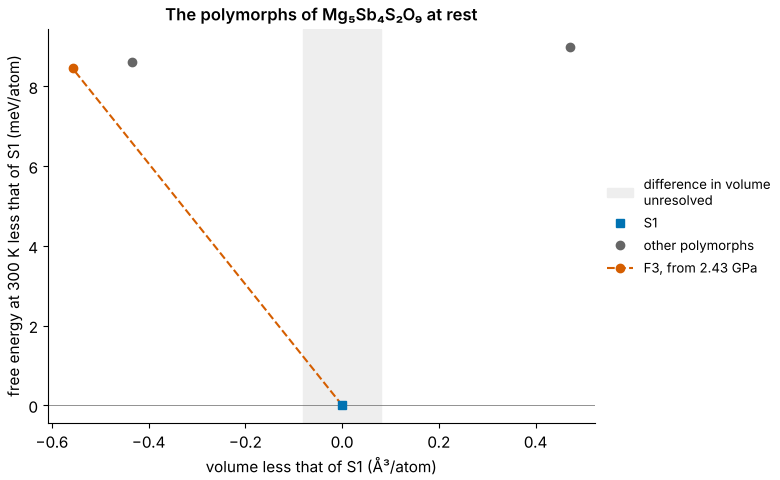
Each polymorph's free energy at 300 K against its static volume, both counted from those of S1. Pressure favours the points to the left. A dashed line leads to each polymorph that takes over, and its steepness is proportional to the pressure at which it does.

First order neglects that two polymorphs may compress differently, so it holds only at a pressure that is small beside the bulk modulus. That of S1 is 37.5 GPa, and the order is followed to a fifth of it, 7.5 GPa. At 300 K, F3 takes over from S1 at 8.45/(0.557 × 6.2415) = 2.43 GPa. Moving their difference in volume by 0.081 either way makes that 2.12 to 2.84 GPa, and each meV per atom of error in their free energies moves it by 0.29 GPa.

### How far to trust it

The thermal terms are the learned potential's and harmonic, which is poor for a polymorph with soft modes, and nothing here measures their error. The volumes are static ones at rest, so thermal expansion is left out. Only polymorphs that were calculated in DFT are compared, so a denser one that is high at rest would be missed, and so would decomposition into other compounds.
